# The statistical mechanics of Ga2Ir3Pb3O12

The nominal charges in Ga2Ir3Pb3O12 are Ga +3, Ir +4, Pb +2 and O -2. This works out the orderings within each of its polymorphs, which polymorph is lowest at each temperature, and whether it would split into other compounds. These energies come from a learned interatomic potential, not from DFT, and are for static structures at zero pressure. Heights are in meV per atom above the lowest state that the search found. A structure is given by its space group, its conventional cell in Å and degrees, and one atom of each site, with its Wyckoff position and fractional coordinates. Wave vectors and meshes refer to the primitive cell that was calculated, which isn't always the one printed. An atom's neighbours are those within 1.2 times the distance of its nearest, with each distance scaled by the two atoms' covalent radii, and any within the sum of those radii.

## Exchanges

The energy in eV to exchange two atoms and relax, from the cheapest to the dearest exchange tried:
In S1, in a cell of 60 atoms: Ga with Ir, 1.04 to 1.60; Ga with Pb, 1.30 to 3.25; Ir with Pb, 0.35 to 3.87.
In S4, in a cell of 40 atoms: Ga with Ir, 1.47 to 2.23; Ga with Pb, 1.82 to 2.37; Ir with Pb, 1.66 to 2.27.
In S6, in a cell of 40 atoms: Ga with Ir, 1.07 to 2.03; Ga with Pb, 1.47 to 3.18; Ir with Pb, 0.02 to 3.66.
In S8, in a cell of 60 atoms: Ga with Ir, 0.19 to 2.03; Ga with Pb, 1.02 to 3.42; Ir with Pb, 2.52 to 4.01.

## Framework F1

Framework F1 was taken from state S1. In its cell of 60 atoms, Ir and Pb share sites, which gives 48620 arrangements. With the shared sites taken as alike it has space group P1, and 3 symmetry operations map the cell on itself. 1116 distinct ones were relaxed. A lattice cluster expansion proposed most of them, by importance sampling, but every energy is the potential's own. In 3 the atoms left the framework as they relaxed.

The lowest ordering of F1:
P1; a 5.584, b 7.217, c 7.253, α 119.0, β 93.6, γ 105.0
Ga 0.029 0.526 0.718
Ga 0.986 0.011 0.208
Ir 0.499 0.981 0.497
Ir 0.494 0.476 0.489
Ir 0.479 0.980 0.993
Pb 0.979 0.486 0.229
Pb 0.942 0.007 0.676
Pb 0.511 0.492 0.974
O 0.866 0.637 0.567
O 0.124 0.918 0.382
O 0.112 0.325 0.427
O 0.626 0.921 0.216
O 0.098 0.390 0.875
O 0.111 0.828 0.976
O 0.418 0.658 0.774
O 0.400 0.651 0.365
O 0.848 0.091 0.006
O 0.359 0.048 0.766
O 0.629 0.319 0.617
O 0.516 0.290 0.193
Ga has 5 or 6 O at 1.88–2.18 Å; Ir has 5 or 6 O at 1.93–2.08 Å; Pb has 4 to 7 O at 2.18–2.61 Å (uncounted ones from 2.63); Ir–Pb contacts of 2.63 Å.
Volume 12.04 Å³/atom. Energy +0.4 meV/atom.

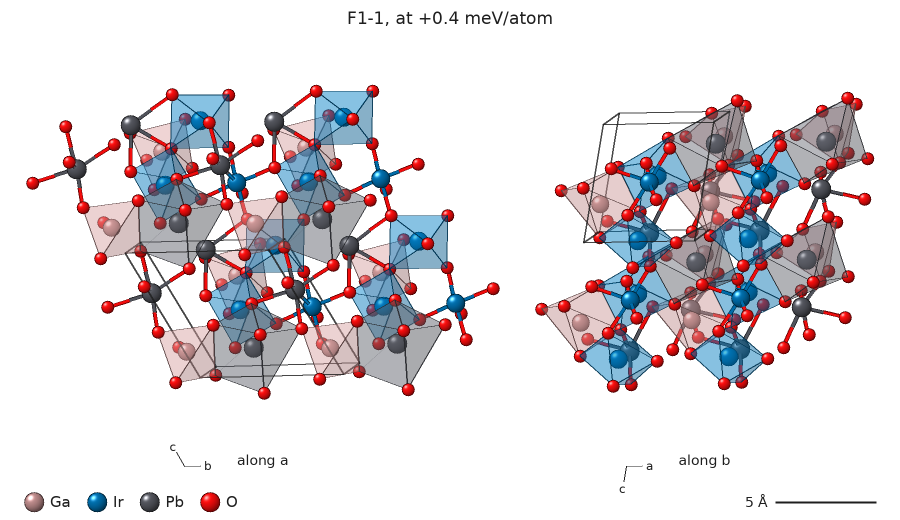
F1-1, at +0.4 meV/atom, seen along a (left) and along b (right), with its conventional cell outlined. Polyhedra are drawn round Ga, Ir and Pb where four to nine neighbours enclose it.

The special quasirandom structure of F1, relaxed:
P1; a 7.824, b 8.995, c 10.509, α 99.6, β 94.5, γ 96.7
Ga 0.893 0.692 0.579
Ga 0.746 0.530 0.248
Ga 0.559 0.360 0.932
Ga 0.394 0.194 0.587
Ga 0.206 0.025 0.256
Ga 0.091 0.870 0.931
Ir 0.412 0.695 0.090
Ir 0.902 0.229 0.085
Ir 0.016 0.495 0.022
Ir 0.187 0.183 0.836
Ir 0.241 0.557 0.773
Ir 0.676 0.152 0.338
Ir 0.009 0.004 0.498
Ir 0.169 0.664 0.330
Ir 0.836 0.841 0.175
Pb 0.325 0.805 0.670
Pb 0.689 0.676 0.855
Pb 0.852 0.346 0.682
Pb 0.517 0.503 0.507
Pb 0.073 0.390 0.411
Pb 0.556 0.898 0.409
Pb 0.347 0.336 0.171
Pb 0.500 0.008 0.014
Pb 0.766 0.026 0.758
O 0.452 0.549 0.911
O 0.452 0.990 0.597
O 0.910 0.809 0.804
O 0.245 0.972 0.836
O 0.024 0.547 0.646
O 0.759 0.564 0.428
O 0.698 0.587 0.661
O 0.569 0.862 0.806
O 0.626 0.722 0.240
O 0.114 0.391 0.858
O 0.786 0.475 0.902
O 0.644 0.794 0.033
O 0.107 0.220 0.210
O 0.192 0.688 0.949
O 0.575 0.443 0.118
O 0.940 0.633 0.188
O 0.691 0.200 0.965
O 0.425 0.245 0.768
O 0.355 0.235 0.985
O 0.233 0.548 0.154
O 0.303 0.417 0.608
O 0.762 0.043 0.181
O 0.437 0.126 0.228
O 0.353 0.386 0.362
O 0.797 0.877 0.550
O 0.810 0.327 0.250
O 0.221 0.119 0.446
O 0.590 0.270 0.508
O 0.316 0.829 0.249
O 0.054 0.925 0.099
O 0.008 0.918 0.319
O 0.900 0.186 0.455
O 0.997 0.117 0.934
O 0.398 0.697 0.452
O 0.095 0.795 0.510
O 0.036 0.122 0.675
Ga has 4 to 6 O at 1.81–2.19 Å; Ir has 5 or 6 O at 1.91–2.36 Å; Pb has 5 to 7 O at 1.98–2.71 Å (uncounted ones from 2.60); Ir–Ir contacts of 2.66 Å; Ir–Pb contacts of 2.62–2.67 Å.
Volume 12.01 Å³/atom. Energy +149.9 meV/atom.

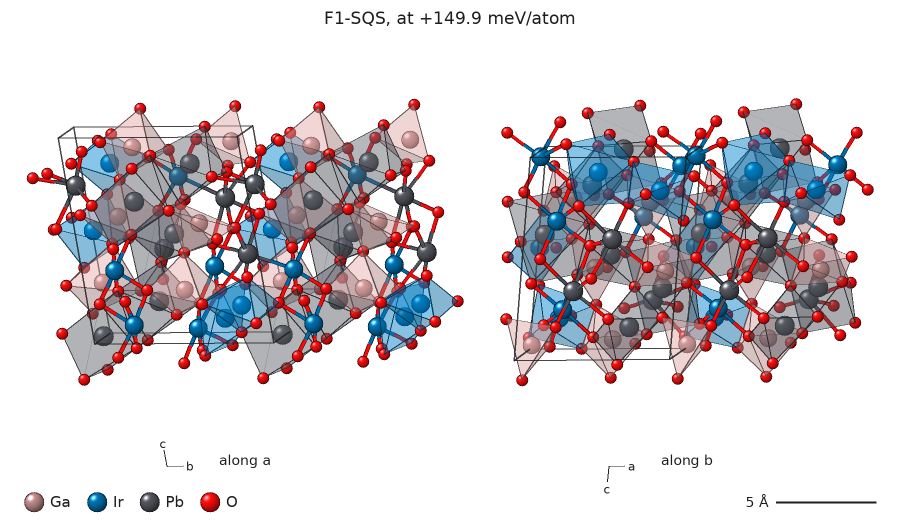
F1-SQS, at +149.9 meV/atom, seen along a (left) and along b (right), with its conventional cell outlined. Polyhedra are drawn round Ga, Ir and Pb where four to nine neighbours enclose it.

## Framework F2

Framework F2 was taken from state S6. In its cell of 40 atoms, Ir and Pb share sites, which gives 924 arrangements. With the shared sites taken as alike it has space group P1, and 1 symmetry operations map the cell on itself. Symmetry leaves 924 distinct ones, and all were relaxed. In 30 the atoms left the framework as they relaxed.

At 300 K, kT = 0.02585 eV. For F2, the 10 largest terms g exp(−ΔE/kT), with ΔE in eV for the cell of 40 atoms above its lowest ordering, and g the number of arrangements that an ordering stands for:
1 × exp(−0.0000/0.02585) = 1
1 × exp(−0.0242/0.02585) = 0.3922
1 × exp(−1.1336/0.02585) = 9.058e-20
1 × exp(−1.1740/0.02585) = 1.898e-20
1 × exp(−1.1921/0.02585) = 9.403e-21
1 × exp(−1.6217/0.02585) = 5.706e-28
1 × exp(−1.6507/0.02585) = 1.858e-28
1 × exp(−1.9482/0.02585) = 1.869e-33
1 × exp(−2.0078/0.02585) = 1.864e-34
1 × exp(−2.0686/0.02585) = 1.772e-35
The other 914 orderings add 0.
Z = 1.392, so F = −kT ln Z = -0.0086 eV for the cell, or -0.21 meV/atom. The mean ΔE is 0.0068 eV, so S = ln Z + ⟨ΔE⟩/kT = 0.331 + 0.264 = 0.595 k for the cell, against ln 924 = 6.829 k for a random arrangement.

At 900 K, kT = 0.07756 eV. For F2, the 10 largest terms g exp(−ΔE/kT), with ΔE in eV for the cell of 40 atoms above its lowest ordering, and g the number of arrangements that an ordering stands for:
1 × exp(−0.0000/0.07756) = 1
1 × exp(−0.0242/0.07756) = 0.732
1 × exp(−1.1336/0.07756) = 4.491e-07
1 × exp(−1.1740/0.07756) = 2.668e-07
1 × exp(−1.1921/0.07756) = 2.111e-07
1 × exp(−1.6217/0.07756) = 8.294e-10
1 × exp(−1.6507/0.07756) = 5.707e-10
1 × exp(−1.9482/0.07756) = 1.232e-11
1 × exp(−2.0078/0.07756) = 5.712e-12
1 × exp(−2.0686/0.07756) = 2.607e-12
The other 914 orderings add 7.427e-12.
Z = 1.732, so F = −kT ln Z = -0.0426 eV for the cell, or -1.06 meV/atom. The mean ΔE is 0.0102 eV, so S = ln Z + ⟨ΔE⟩/kT = 0.549 + 0.132 = 0.681 k for the cell, against ln 924 = 6.829 k for a random arrangement.

For F2 against temperature: the mean energy and the free energy of the arrangements (meV/atom above the lowest state, without vibrations), their entropy and heat capacity (k per atom), the lowest ordering's share, and the Warren–Cowley parameters of nearest shared sites (Ir-Pb), which are negative where unlike neighbours are commoner than by chance. Where the atoms' sizes differ much, that shell can miss the longer bonds, and since the parameters are normalised by the overall composition they can then pass their usual bounds. An ordering's symmetry copies count as arrangements here. A random arrangement's entropy is 0.171 k per atom.
100 K: E +13.3, F +13.2, S 0.005, C 0.011, lowest 94%, α 0.00
200 K: E +13.4, F +13.2, S 0.012, C 0.008, lowest 80%, α 0.00
300 K: E +13.4, F +13.0, S 0.015, C 0.004, lowest 72%, α 0.00
450 K: E +13.5, F +12.8, S 0.016, C 0.002, lowest 65%, α 0.00
600 K: E +13.5, F +12.6, S 0.017, C 0.001, lowest 61%, α 0.00
750 K: E +13.5, F +12.4, S 0.017, C 0.001, lowest 59%, α 0.00
900 K: E +13.5, F +12.2, S 0.017, C 0.001, lowest 58%, α 0.00
1050 K: E +13.5, F +12.0, S 0.017, C 0.000, lowest 57%, α 0.00
1200 K: E +13.5, F +11.7, S 0.017, C 0.000, lowest 56%, α 0.00
1500 K: E +13.5, F +11.3, S 0.017, C 0.001, lowest 55%, α 0.00
1800 K: E +13.6, F +10.9, S 0.017, C 0.001, lowest 54%, α 0.00

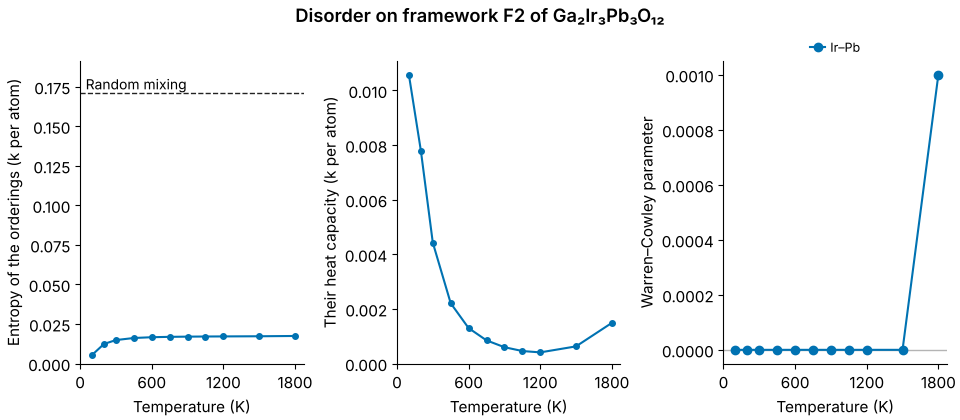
The orderings of framework F2 in equilibrium, without vibrations. Their entropy is 0.015 k per atom at 300 K and 0.017 at 900 K, against 0.171 for random mixing. A negative Warren–Cowley parameter means that unlike neighbours are commoner than by chance.

The lowest ordering of F2:
P1; a 7.205, b 7.802, c 9.444, α 94.0, β 102.1, γ 107.4
Ga 0.842 0.361 0.638
Ga 0.174 0.628 0.368
Ga 0.091 0.132 0.905
Ga 0.329 0.856 0.135
Ir 0.755 0.245 0.247
Ir 0.001 0.488 0.992
Ir 0.254 0.241 0.248
Ir 0.265 0.755 0.752
Ir 0.506 0.002 0.500
Ir 0.766 0.754 0.756
Pb 0.862 0.860 0.124
Pb 0.495 0.493 0.007
Pb 0.552 0.070 0.877
Pb 0.351 0.371 0.623
Pb 0.666 0.622 0.385
Pb 0.008 0.003 0.515
O 0.911 0.487 0.360
O 0.087 0.675 0.169
O 0.100 0.512 0.636
O 0.815 0.615 0.915
O 0.948 0.293 0.819
O 0.698 0.532 0.608
O 0.531 0.344 0.230
O 0.758 0.314 0.043
O 0.326 0.467 0.389
O 0.178 0.346 0.069
O 0.247 0.678 0.955
O 0.481 0.642 0.768
O 0.338 0.242 0.858
O 0.583 0.194 0.669
O 0.586 0.002 0.123
O 0.311 0.110 0.412
O 0.424 0.810 0.328
O 0.185 0.022 0.093
O 0.054 0.882 0.754
O 0.264 0.816 0.544
O 0.830 0.969 0.907
O 0.700 0.885 0.591
O 0.749 0.183 0.457
O 0.977 0.143 0.271
Ga has 5 or 6 O at 1.87–2.24 Å; Ir has 5 or 6 O at 1.92–2.07 Å; Pb has 5 to 7 O at 2.17–2.66 Å (uncounted ones from 2.61); Ir–Pb contacts of 2.69 Å.
Volume 12.26 Å³/atom. Energy +13.3 meV/atom.

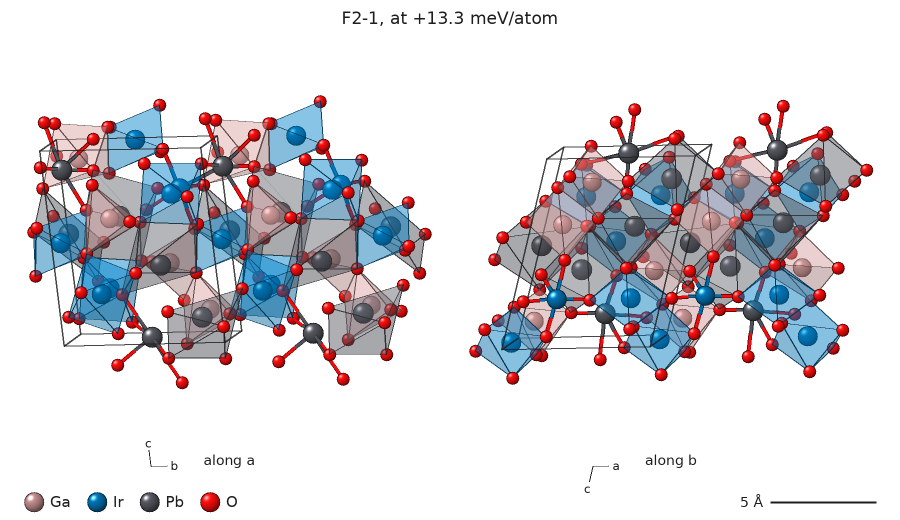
F2-1, at +13.3 meV/atom, seen along a (left) and along b (right), with its conventional cell outlined. Polyhedra are drawn round Ga, Ir and Pb where four to nine neighbours enclose it.

The special quasirandom structure of F2, relaxed:
P1; a 7.362, b 7.649, c 9.308, α 93.7, β 104.5, γ 101.8
Ga 0.907 0.382 0.609
Ga 0.150 0.589 0.392
Ga 0.060 0.109 0.894
Ga 0.298 0.805 0.127
Ir 0.533 0.504 0.001
Ir 0.749 0.258 0.233
Ir 0.015 0.480 0.989
Ir 0.568 0.119 0.880
Ir 0.365 0.374 0.660
Ir 0.775 0.757 0.763
Pb 0.767 0.844 0.108
Pb 0.257 0.190 0.253
Pb 0.619 0.609 0.398
Pb 0.950 0.956 0.480
Pb 0.305 0.796 0.755
Pb 0.479 0.027 0.492
O 0.901 0.471 0.374
O 0.110 0.641 0.192
O 0.163 0.523 0.640
O 0.914 0.681 0.933
O 0.960 0.299 0.797
O 0.774 0.558 0.620
O 0.539 0.391 0.196
O 0.750 0.354 0.019
O 0.350 0.467 0.448
O 0.128 0.290 0.059
O 0.290 0.621 0.977
O 0.531 0.602 0.798
O 0.367 0.274 0.862
O 0.569 0.236 0.687
O 0.576 0.041 0.084
O 0.207 0.163 0.534
O 0.496 0.842 0.298
O 0.180 0.977 0.052
O 0.019 0.915 0.739
O 0.216 0.815 0.497
O 0.788 0.980 0.903
O 0.621 0.828 0.590
O 0.757 0.191 0.450
O 0.938 0.094 0.248
Ga has 4 or 5 O at 1.81–2.07 Å; Ir has 5 or 6 O at 1.86–2.17 Å; Pb has 3 to 6 O at 2.09–2.56 Å (uncounted ones from 2.51).
Volume 12.32 Å³/atom. Energy +131.0 meV/atom.

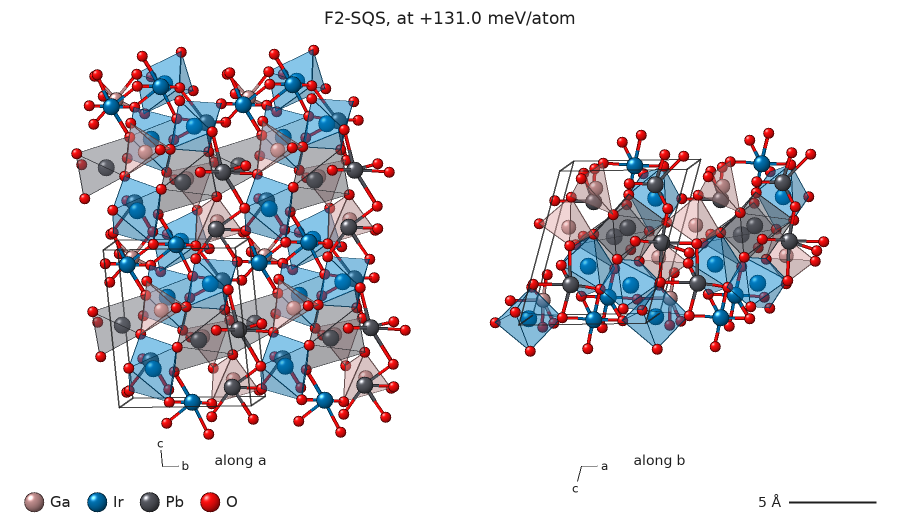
F2-SQS, at +131.0 meV/atom, seen along a (left) and along b (right), with its conventional cell outlined. Polyhedra are drawn round Ga, Ir and Pb where four to nine neighbours enclose it.

## Framework F3

Framework F3 was taken from state S8. In its cell of 60 atoms, Ga and Ir share sites, which gives 5005 arrangements. With the shared sites taken as alike it has space group Cm, and 6 symmetry operations map the cell on itself. Symmetry leaves 905 distinct ones, and all were relaxed. In 13 the atoms left the framework as they relaxed.

At 300 K, kT = 0.02585 eV. For F3, the 10 largest terms g exp(−ΔE/kT), with ΔE in eV for the cell of 60 atoms above its lowest ordering, and g the number of arrangements that an ordering stands for:
1 × exp(−0.0000/0.02585) = 1
6 × exp(−0.1933/0.02585) = 0.003392
3 × exp(−0.3056/0.02585) = 2.201e-05
6 × exp(−0.3591/0.02585) = 5.566e-06
3 × exp(−0.4354/0.02585) = 1.457e-07
1 × exp(−0.5017/0.02585) = 3.737e-09
1 × exp(−0.5528/0.02585) = 5.161e-10
6 × exp(−0.7174/0.02585) = 5.321e-12
3 × exp(−0.7197/0.02585) = 2.436e-12
6 × exp(−0.7393/0.02585) = 2.281e-12
The other 895 orderings add 6.877e-13.
Z = 1.003, so F = −kT ln Z = -0.0001 eV for the cell, or 0.00 meV/atom. The mean ΔE is 0.0007 eV, so S = ln Z + ⟨ΔE⟩/kT = 0.003 + 0.026 = 0.029 k for the cell, against ln 5005 = 8.518 k for a random arrangement.

At 900 K, kT = 0.07756 eV. For F3, the 10 largest terms g exp(−ΔE/kT), with ΔE in eV for the cell of 60 atoms above its lowest ordering, and g the number of arrangements that an ordering stands for:
1 × exp(−0.0000/0.07756) = 1
6 × exp(−0.1933/0.07756) = 0.4961
6 × exp(−0.3591/0.07756) = 0.05852
3 × exp(−0.3056/0.07756) = 0.05829
3 × exp(−0.4354/0.07756) = 0.01094
1 × exp(−0.5017/0.07756) = 0.001552
1 × exp(−0.5528/0.07756) = 0.0008021
6 × exp(−0.7174/0.07756) = 0.0005765
6 × exp(−0.7393/0.07756) = 0.0004347
3 × exp(−0.7197/0.07756) = 0.0002799
The other 895 orderings add 0.0005589.
Z = 1.628, so F = −kT ln Z = -0.0378 eV for the cell, or -0.63 meV/atom. The mean ΔE is 0.0873 eV, so S = ln Z + ⟨ΔE⟩/kT = 0.487 + 1.126 = 1.613 k for the cell, against ln 5005 = 8.518 k for a random arrangement.

For F3 against temperature: the mean energy and the free energy of the arrangements (meV/atom above the lowest state, without vibrations), their entropy and heat capacity (k per atom), the lowest ordering's share, and the Warren–Cowley parameters of nearest shared sites (Ga-Ir), which are negative where unlike neighbours are commoner than by chance. Where the atoms' sizes differ much, that shell can miss the longer bonds, and since the parameters are normalised by the overall composition they can then pass their usual bounds. An ordering's symmetry copies count as arrangements here. A random arrangement's entropy is 0.142 k per atom.
100 K: E +14.8, F +14.8, S 0.000, C 0.000, lowest 100%, α -0.04
200 K: E +14.8, F +14.8, S 0.000, C 0.000, lowest 100%, α -0.04
300 K: E +14.8, F +14.8, S 0.000, C 0.003, lowest 100%, α -0.04
450 K: E +15.0, F +14.8, S 0.004, C 0.018, lowest 96%, α -0.04
600 K: E +15.3, F +14.7, S 0.011, C 0.033, lowest 86%, α -0.05
750 K: E +15.8, F +14.5, S 0.020, C 0.039, lowest 74%, α -0.05
900 K: E +16.3, F +14.2, S 0.027, C 0.039, lowest 61%, α -0.05
1050 K: E +16.8, F +13.8, S 0.033, C 0.036, lowest 51%, α -0.05
1200 K: E +17.2, F +13.4, S 0.037, C 0.033, lowest 43%, α -0.05
1500 K: E +18.0, F +12.3, S 0.044, C 0.029, lowest 31%, α -0.05
1800 K: E +18.7, F +11.1, S 0.049, C 0.028, lowest 24%, α -0.05

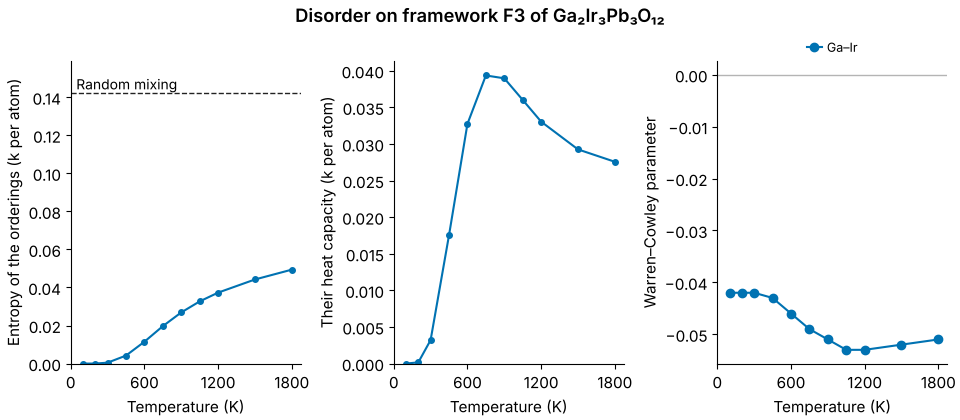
The orderings of framework F3 in equilibrium, without vibrations. Their entropy is 0.000 k per atom at 300 K and 0.027 at 900 K, against 0.142 for random mixing. A negative Warren–Cowley parameter means that unlike neighbours are commoner than by chance.

The lowest ordering of F3:
Cm; a 12.314, b 3.157, c 13.307, α 90.0, β 102.9, γ 90.0
Ga 2a 0.147 0.500 0.882
Ga 2a 0.067 0.000 0.084
Ir 2a 0.125 0.500 0.319
Ir 2a 0.450 0.500 0.696
Ir 2a 0.391 0.000 0.914
Pb 2a 0.327 0.500 0.167
Pb 2a 0.365 0.000 0.453
Pb 2a 0.167 0.500 0.615
O 2a 0.038 0.000 0.344
O 2a 0.219 0.000 0.082
O 2a 0.403 0.500 0.014
O 2a 0.220 0.000 0.869
O 2a 0.048 0.500 0.753
O 2a 0.224 0.500 0.460
O 2a 0.217 0.000 0.293
O 2a 0.050 0.500 0.167
O 2a 0.055 0.500 0.972
O 2a 0.390 0.500 0.821
O 2a 0.358 0.000 0.632
O 2a 0.022 0.000 0.577
Ga has 4 or 6 O at 1.83–2.15 Å; Ir has 6 O at 1.97–2.05 Å; Pb has 3 to 6 O at 2.21–2.74 Å (uncounted ones from 2.79).
Volume 12.61 Å³/atom. Energy +14.8 meV/atom.

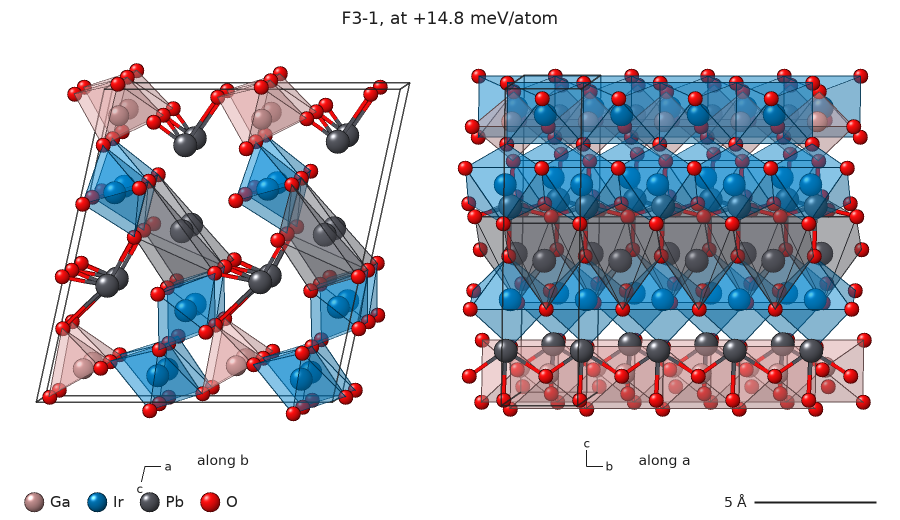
F3-1, at +14.8 meV/atom, seen along b (left) and along a (right), with its conventional cell outlined. Polyhedra are drawn round Ga, Ir and Pb where four to nine neighbours enclose it.

The special quasirandom structure of F3, relaxed:
P1; a 7.751, b 8.060, c 13.264, α 78.5, β 80.8, γ 72.4
Ga 0.714 0.993 0.879
Ga 0.379 0.714 0.701
Ga 0.374 0.331 0.873
Ga 0.057 0.041 0.700
Ga 0.304 0.950 0.899
Ga 0.042 0.707 0.320
Ir 0.939 0.955 0.074
Ir 0.708 0.040 0.317
Ir 0.625 0.610 0.910
Ir 0.600 0.279 0.070
Ir 0.371 0.376 0.312
Ir 0.071 0.636 0.916
Ir 0.269 0.623 0.062
Ir 0.718 0.373 0.694
Ir 0.956 0.267 0.913
Pb 0.485 0.876 0.169
Pb 0.645 0.665 0.456
Pb 0.655 0.011 0.611
Pb 0.142 0.208 0.172
Pb 0.216 0.901 0.476
Pb 0.324 0.351 0.606
Pb 0.816 0.548 0.173
Pb 0.988 0.320 0.453
Pb 0.977 0.658 0.669
O 0.970 0.958 0.334
O 0.763 0.819 0.079
O 0.451 0.767 0.011
O 0.805 0.752 0.870
O 0.797 0.108 0.755
O 0.634 0.950 0.456
O 0.770 0.790 0.289
O 0.767 0.112 0.166
O 0.773 0.122 0.968
O 0.454 0.784 0.814
O 0.638 0.630 0.636
O 0.961 0.946 0.591
O 0.633 0.292 0.332
O 0.417 0.152 0.083
O 0.117 0.102 0.019
O 0.467 0.093 0.880
O 0.455 0.448 0.752
O 0.289 0.293 0.452
O 0.447 0.126 0.289
O 0.435 0.447 0.159
O 0.447 0.454 0.962
O 0.127 0.105 0.817
O 0.293 0.954 0.628
O 0.645 0.314 0.577
O 0.304 0.619 0.335
O 0.076 0.498 0.067
O 0.781 0.423 0.015
O 0.124 0.409 0.865
O 0.124 0.762 0.774
O 0.946 0.603 0.459
O 0.106 0.453 0.284
O 0.116 0.779 0.161
O 0.110 0.826 0.971
O 0.781 0.434 0.819
O 0.977 0.296 0.634
O 0.274 0.641 0.587
Ga has 4 to 6 O at 1.82–2.20 Å (uncounted ones from 2.26); Ir has 5 or 6 O at 1.90–2.13 Å; Pb has 3 or 4 O at 2.22–2.69 Å (uncounted ones from 2.67); Ir–Ir contacts of 2.62 Å.
Volume 12.82 Å³/atom. Energy +95.3 meV/atom.

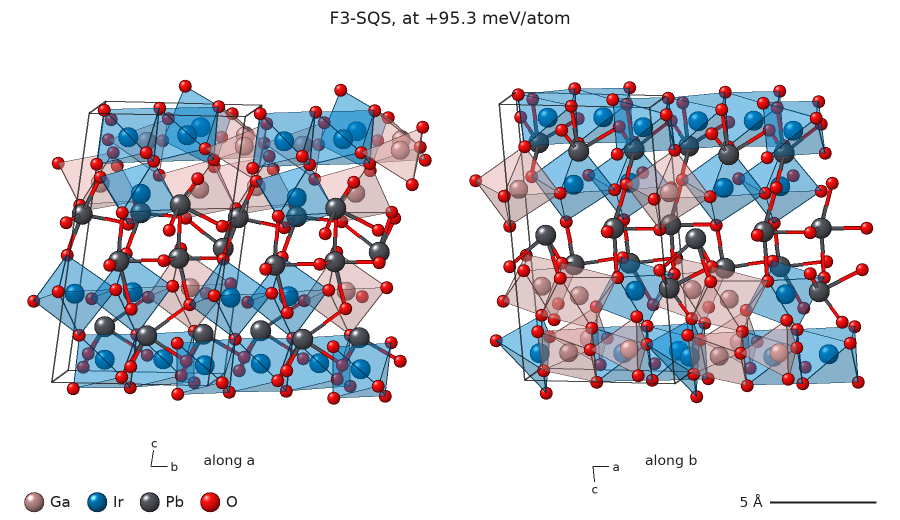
F3-SQS, at +95.3 meV/atom, seen along a (left) and along b (right), with its conventional cell outlined. Polyhedra are drawn round Ga and Ir.

## Competing phases

73 phases of these elements were relaxed in the same potential. They are known or predicted structures, some with an element swapped. The lowest mixture of them with the composition Ga2Ir3Pb3O12, by shares of the atoms, with formation energies in eV per atom:
0.2500 of Ga2O3 (C2/m), -2.2405
0.0333 of PbO (Pbcm), -1.1016
0.7000 of Ir4Pb4O13 (F-43m), -1.0059
0.0167 of Ir (Fm-3m), 0.0000
The mixture's formation energy is -1.3010 and that of the lowest state of Ga2Ir3Pb3O12 is -1.1897 eV per atom, so the crystal lies 111.3 meV/atom above the mixture at 0 K, without zero-point energy. At 0 K in this potential, Ga2Ir3Pb3O12 is unstable against decomposition into Ga2O3, PbO, Ir4Pb4O13 and Ir. A competing phase that the list lacks would raise that height.

Other phases, with the space group that each started in, its formation energy in eV per atom and its height in meV per atom above that mixture's plane:
PbO (Pbcm) -1.099, +3
PbO (Pca21) -1.099, +3
Ga2O3 (Pna21) -2.224, +17
Ga2O3 (R-3c) -2.224, +17
Ga8Pb9O21 (Pa-3) -1.680, +21
Ga2PbO4 (Ama2) -1.893, +22
Ir2Pb2O7 (Fd-3m) -0.983, +40
Ga4PbO7 (Pmn21) -1.987, +64
IrO2 (P42/mnm) -0.843, +69
Ir (P63/mmc) 0.070, +70
Pb3O4 (P42/mbc) -1.050, +90
Pb3O4 (Pbam) -1.050, +90
Ga4PbO8 (C2/m) -1.898, +101
Pb5O6 (P21/c) -1.023, +103
Ir4Pb3O13 (Pmma) -0.899, +115
Pb3O4 (Pbam) -1.021, +119
IrO2 (Pa-3) -0.780, +132
IrPb3O7 (Cmcm) -0.949, +149
Pb2O3 (P21/c) -1.002, +152
IrPb3O7 (Cmcm) -0.927, +172
Pb2O3 (P21/m) -0.981, +174
GaIrO4 (P21/c) -1.309, +194
IrPb6O12 (R-3) -0.874, +254
IrPb2O6 (Pnnm) -0.843, +255
Pb3O5 (Cmce) -0.904, +264
PbO2 (Pbcn) -0.898, +293
PbO2 (P42/mnm) -0.896, +294
GaIr7 (Fm-3m) -0.105, +339
Ir2O5 (C2/c) -0.605, +372
IrO3 (R-3c) -0.424, +602
GaO (Imm2) -1.835, +624
Ir (Pmma) 0.653, +653
IrPb4 (P3121) 0.090, +758
IrPb4 (I41/acd) 0.091, +759
IrPb4 (Ccce) 0.091, +759
Pb (Fm-3m) 0.000, +835
Pb (P63/mmc) 0.005, +840
Pb (P63/mmc) 0.009, +844
GaIr2 (P2/m) -0.280, +903
GaPb7 (Fm-3m) 0.039, +1213
Ga2Pb13 (P-1) 0.036, +1234
GaIr (Pm-3m) -0.473, +1301
GaIr (C2/m) -0.470, +1304
O2 (C2/m) 0.000, +1368
O2 (P41212) 0.001, +1369
Ga6Ir5 (Immm) -0.474, +1462
Ga5Ir3 (P-4n2) -0.549, +1670
Ga5Ir3 (P-1) -0.548, +1671
Ga2Ir (Cmcm) -0.524, +1842
Ga9Ir4 (I41/acd) -0.495, +1962
Ga7Ir3 (Im-3m) -0.408, +2076
Ga5Ir2 (C2/c) -0.459, +2077
Ga3Ir (Pnma) -0.439, +2223
Ga3Ir (Cmcm) -0.437, +2225
Ga3Ir (P42/mnm) -0.407, +2256
Ga9Ir2 (Pc) -0.362, +2542
Ga9Ir2 (P21/c) -0.361, +2542
Ga5Ir (I4/mcm) -0.321, +2637
Ga16Ir3 (Ccce) -0.313, +2676
Ga4Pb (I4/mmm) 0.040, +3046
Ga (Cmce) 0.000, +3549
Ga (I4/mmm) 0.017, +3567
Ga (Cmcm) 0.020, +3569
Ga (Cmcm) 0.021, +3570

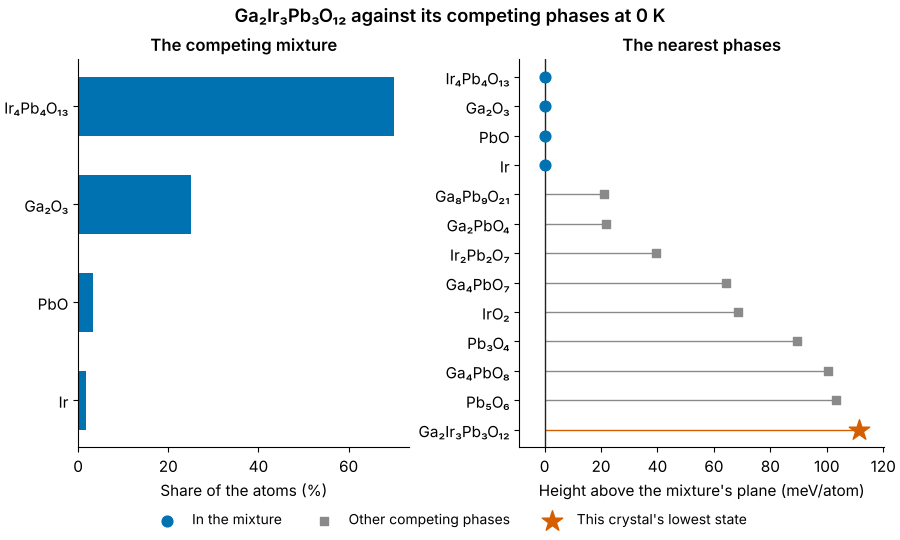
At 0 K the lowest state of Ga2Ir3Pb3O12 lies 111.3 meV/atom above the lowest mixture of the competing phases that were tried, which by shares of the atoms is 70% Ir4Pb4O13, 25% Ga2O3, 3.3% PbO and 1.7% Ir. On the right, the lowest form of each nearby phase is set against a plane through the mixture's energies.

## The polymorphs against temperature

A polymorph is one ordered structure, or one framework with all its orderings, and states of nearly the same structure count as one. Its free energy is its static energy, with the free energy of its own orderings if it has any, plus harmonic vibrations, which for a framework are interpolated between those of up to three orderings. The symmetry copies of a framework's lowest ordering don't count as entropy in it, though some may remain where its symmetry wasn't found. Polymorphs don't mix: at each temperature the crystal takes the one of lowest free energy. The harmonic estimate flatters floppy frameworks, above all when hot, and knows nothing of melting. Orderings are worked out for only a few frameworks at most, so any other polymorph has no entropy of mixing, and its free energy is an upper bound.

The polymorphs in order of free energy at 300 K, with the space group (at a tolerance of its own, so it can differ from the other tables') and the volume in Å³/atom of the lowest state, and the energy in meV per atom above the products: static, and then the free energy at 100, 300, 600 and 900 K:
F1, P1, 12.04: +111.8; +111.0, +111.5, +112.1, +113.0 (orderings of one framework)
S4, C2/m, 12.20: +117.4; +116.2, +116.0, +115.4, +115.1
F2, P1, 12.26: +124.6; +123.4, +123.0, +121.9, +121.2 (orderings of one framework)
S10, P1, 12.62: +126.1; +124.5, +123.3, +121.4, +119.7
F3, Cm, 12.61: +126.2; +124.7, +123.7, +121.9, +119.9 (orderings of one framework)
S11, P1, 12.11: +126.8; +125.6, +126.0, +126.2, +126.6
S12, P1, 12.08: +127.8; +126.2, +126.5, +126.4, +126.6
S23, P-1, 14.00: +130.2; +128.1, +126.6, +124.1, +120.5 (soft modes, so its free energy is rough)
S18, P-1, 12.42: +129.5; +128.0, +126.9, +125.0, +123.4
S17, P1, 12.08: +129.5; +127.9, +128.0, +127.7, +127.7
S34, P1, 12.46: +131.7; +129.4, +128.1, +125.7, +123.5
S22, P1, 12.14: +129.9; +128.5, +128.8, +128.7, +128.9
S48, P1, 13.87: +133.8; +131.7, +130.2, +126.4, +121.1 (soft modes, so its free energy is rough)
S71, P1, 13.96: +135.3; +132.9, +131.1, +126.7, +122.1 (soft modes, so its free energy is rough)
S77, P1, 12.59: +136.1; +133.7, +131.2, +127.2, +123.4 (soft modes, so its free energy is rough)
S120, P1, 12.60: +138.1; +134.6, +131.6, +126.5, +121.5 (soft modes, so its free energy is rough)
S58, P-1, 13.88: +134.4; +133.1, +131.7, +127.4, +120.7 (soft modes, so its free energy is rough)
S189, P1, 13.96: +139.4; +135.3, +132.5, +127.6, +122.8 (soft modes, so its free energy is rough)
S251, P1, 13.98: +140.8; +136.0, +133.3, +128.2, +123.2 (soft modes, so its free energy is rough)
S260, P1, 12.33: +141.0; +138.9, +138.2, +136.5, +135.2 (vibrations borrowed from the most alike state)

Would Ga2Ir3Pb3O12 split into other compounds? At each temperature in K, its lowest polymorph, that polymorph's free energy in meV per atom above the products', so that it splits where this is positive, and the reaction:
0 (static): S1, +111.3; 3 Ga2Ir3Pb3O12 → 3 Ga2O3 + PbO + 2 Ir4Pb4O13 + Ir
100: F1, +111.0; 3 Ga2Ir3Pb3O12 → PbO + 3 Ga2O3 + 2 Ir4Pb4O13 + Ir
200: F1, +111.3; 3 Ga2Ir3Pb3O12 → PbO + 3 Ga2O3 + 2 Ir4Pb4O13 + Ir
300: F1, +111.5; 3 Ga2Ir3Pb3O12 → PbO + 3 Ga2O3 + 2 Ir4Pb4O13 + Ir
450: F1, +111.8; 3 Ga2Ir3Pb3O12 → 3 Ga2O3 + 2 Ir4Pb4O13 + Ir + PbO
600: F1, +112.1; 3 Ga2Ir3Pb3O12 → 3 Ga2O3 + 2 Ir4Pb4O13 + Ir + PbO
750: F1, +112.4; 3 Ga2Ir3Pb3O12 → 3 Ga2O3 + 2 Ir4Pb4O13 + Ir + PbO
900: F1, +113.0; 3 Ga2Ir3Pb3O12 → 2 Ga2O3 + 2 Ir4Pb4O13 + Ir + Ga2PbO4

In this potential, at 100, 200, 300, 450, 600 and 750 K Ga2Ir3Pb3O12 is unstable, and would split into Ga2O3, Ir, Ir4Pb4O13 and PbO; at 900 K it is unstable, and would split into Ga2O3, Ga2PbO4, Ir and Ir4Pb4O13. The products are the lowest mixture of the competing phases at each temperature, as ordered harmonic solids or ideal gases at 1 bar. There are no liquids, so a temperature at which a gas appears is rough. They form no solid solutions, which flatters a hot crystal. Nothing here says how fast it would split. PbO had over 1% of imaginary modes in a small supercell, which were counted as real, so the products' free energy is rough.

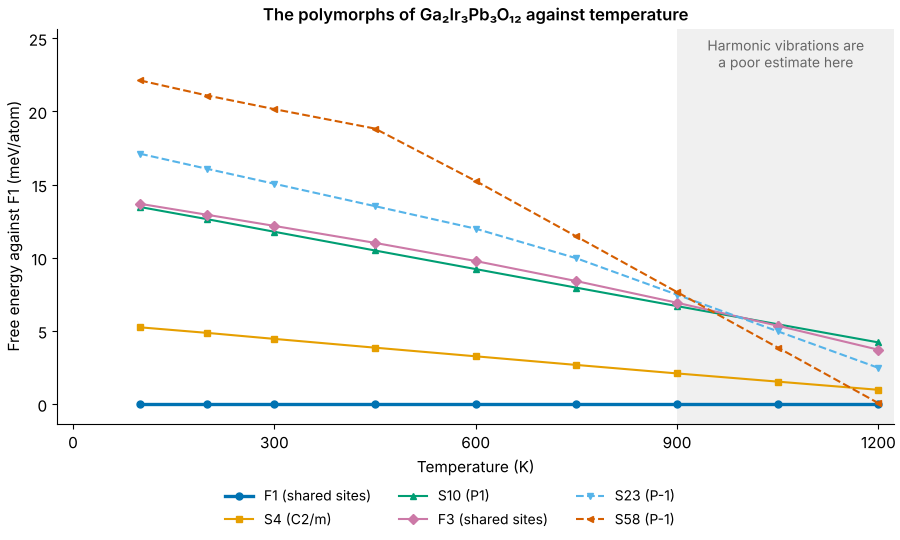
The free energies of the 6 polymorphs that come nearest to the lowest at some temperature up to 900 K, each with harmonic vibrations and any orderings of its own. The lowest is F1 from 100 to 900 K. The next is S4 at 300 K, 4.5 meV/atom higher, and S4 at 900 K, 2.1 meV/atom higher. Dashed lines are rough: S23 and S58 owe much to soft modes, where the harmonic estimate is poor.

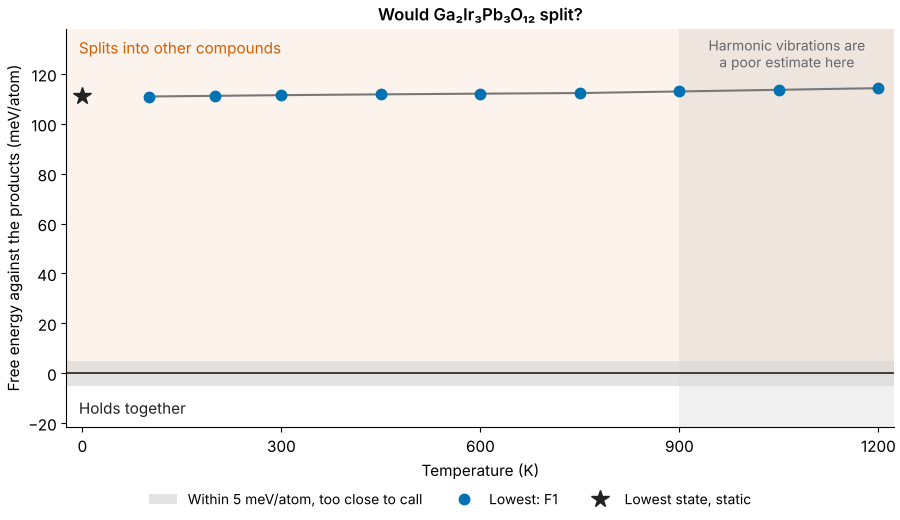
The free energy of the lowest polymorph against the lowest products at each temperature, in the learned potential with harmonic vibrations on both sides. It lies at +111.5 meV/atom at 300 K and +113.0 at 900 K. The products are Ga2O3, Ir, Ir4Pb4O13 and PbO at 300 K, and Ga2O3, Ga2PbO4, Ir and Ir4Pb4O13 at 900 K. They form no solid solutions, and nothing is allowed to melt.
